# The orderings of KRbTa3AuO9 on framework F2

The nominal charges in KRbTa3AuO9 are K +1, Rb +1, Ta +5, Au +1 and O -2. This lists ways in which its elements can be arranged on one framework, each relaxed, atoms and cell together. These energies come from a learned interatomic potential, not from DFT, and are for static structures at zero pressure.

Framework F2 was taken from state S1900. In its cell of 60 atoms, K, Rb and Au share sites, which gives 34650 arrangements. With the shared sites taken as alike it has space group Pm-3m, and 192 symmetry operations map the cell on itself. Symmetry leaves 805 distinct ones, and all were relaxed.

The mean cell, in Å and degrees: a 7.978, b 7.979, c 11.948, α 90.0, β 90.0, γ 90.0
Its other atoms, in fractional coordinates:
Ta 0.256 0.744 0.831
Ta 0.756 0.744 0.831
Ta 0.256 0.744 0.497
Ta 0.755 0.744 0.497
Ta 0.755 0.744 0.163
Ta 0.256 0.744 0.163
Ta 0.256 0.244 0.830
Ta 0.756 0.244 0.830
Ta 0.256 0.244 0.497
Ta 0.755 0.244 0.497
Ta 0.756 0.244 0.163
Ta 0.256 0.244 0.163
O 0.246 0.753 0.001
O 0.747 0.753 0.001
O 0.997 0.753 0.835
O 0.497 0.752 0.835
O 0.247 0.002 0.835
O 0.747 0.002 0.835
O 0.747 0.753 0.668
O 0.247 0.753 0.668
O 0.247 0.002 0.502
O 0.997 0.753 0.502
O 0.747 0.002 0.502
O 0.497 0.753 0.502
O 0.747 0.752 0.335
O 0.247 0.753 0.335
O 0.997 0.752 0.168
O 0.747 0.003 0.168
O 0.247 0.003 0.168
O 0.497 0.753 0.168
O 0.246 0.253 0.001
O 0.747 0.253 0.001
O 0.997 0.252 0.835
O 0.497 0.253 0.835
O 0.247 0.502 0.835
O 0.747 0.502 0.835
O 0.747 0.252 0.668
O 0.247 0.252 0.668
O 0.247 0.502 0.502
O 0.997 0.252 0.502
O 0.747 0.502 0.502
O 0.497 0.252 0.502
O 0.747 0.253 0.335
O 0.247 0.253 0.335
O 0.997 0.253 0.168
O 0.747 0.502 0.168
O 0.247 0.502 0.168
O 0.497 0.253 0.168
The shared sites:
1 0.002 0.997 0.999
2 0.502 0.998 0.999
3 0.502 0.998 0.332
4 0.002 0.998 0.332
5 0.502 0.997 0.666
6 0.003 0.997 0.665
7 0.002 0.497 0.999
8 0.503 0.497 0.998
9 0.502 0.497 0.332
10 0.002 0.498 0.332
11 0.502 0.497 0.666
12 0.002 0.497 0.666

Each line gives the elements on the shared sites in that order, the space group before relaxing if it isn't P1, the number of arrangements that symmetry makes the same as this one, the relaxed volume in Å³/atom, and the energy in meV per atom above the lowest state of KRbTa3AuO9 that the search found. These are the 100 lowest of the 805, in no order.

Au K Au Au K Rb Rb Au K Rb K Rb, Pmm2, ×48, 12.66, +74.4
Rb K Au Rb K K Rb Rb K Au Au Au, Pmm2, ×48, 12.66, +74.4
Au Au Au K K Rb K Au Rb Rb K Rb, Pmm2, ×48, 12.68, +74.0
Au Rb Rb K K K Au Au Rb Rb K Au, Pmm2, ×48, 12.68, +74.3
Rb Rb Rb K Rb K Au Au K Au K Au, Pmmm, ×24, 12.68, +74.2
K Rb K Rb Au Au Rb K Rb K Au Au, P4/nmm, ×6, 12.68, +74.2
Au K Rb K K Au Au Rb Rb Rb K Au, Pmm2, ×48, 12.66, +74.1
K K K Rb Rb Rb Au Au K Au Rb Au, Pmm2, ×48, 12.68, +74.5
Au K Rb Rb Rb Au K K K Au Rb Au, Pmm2, ×48, 12.67, +74.4
Rb K K Au K Au Rb Rb Rb Au K Au, Pmm2, ×48, 12.67, +74.3
K K Rb Au Rb Au Rb Rb K Au K Au, Pmmm, ×24, 12.67, +74.3
Au Au Rb Au Rb Au K K Rb K Rb K, Pmmm, ×24, 12.67, +74.1
Rb K Au Au Rb Rb Rb K Au K Au K, Pmm2, ×48, 12.68, +74.5
K Rb Rb Rb Au Au K K Rb K Au Au, P4mm, ×24, 12.68, +73.5
K Rb Rb K Rb Au K Rb K Au Au Au, Pmm2, ×48, 12.68, +73.9
Au K Au Au K Rb K Rb Rb Au K Rb, Pmm2, ×48, 12.68, +74.4
K Rb Au Rb Au Rb K Rb Au K Au K, Pmmm, ×24, 12.67, +74.4
K Rb Rb K K Au Au Rb Rb Au K Au, Pmmm, ×24, 12.68, +74.1
Au Rb K K Rb Rb Au Au K Rb K Au, Pmm2, ×48, 12.67, +74.4
Rb K K K Rb Au K Rb Rb Au Au Au, Pmm2, ×48, 12.66, +74.4
Au K K K K Au Au Au Rb Rb Rb Rb, Pmm2, ×48, 12.68, +74.3
Au K K K Rb Rb Au Au Rb Rb K Au, Pmm2, ×48, 12.66, +74.0
Rb K Au Rb K K Rb Au Au Au K Rb, Pmm2, ×48, 12.68, +74.1
Au Rb Rb K K K Au Rb Rb Au K Au, Pmm2, ×48, 12.68, +74.2
Rb Rb K K Rb Au K Rb K Au Au Au, P4mm, ×24, 12.68, +74.1
K Rb Rb K Rb Au Au Rb K Au K Au, Pmm2, ×48, 12.68, +74.2
Au Rb Rb K K Rb Au Au Rb Au K K, Pmm2, ×48, 12.67, +74.4
Rb K K K Rb Au Rb Rb K Au Au Au, P4mm, ×24, 12.68, +74.5
Au Rb K K K Rb Au Au Rb Rb K Au, Pmm2, ×48, 12.66, +74.3
Rb K K Au Rb Au Rb Rb K Au K Au, Pmm2, ×48, 12.67, +74.4
K K Rb Au K Au Rb Rb Rb Au K Au, Pmm2, ×48, 12.67, +74.1
K Rb Au Au K Au Rb Rb K Au K Rb, Pmm2, ×48, 12.68, +74.2
K Rb Rb Au K Au K Rb Rb Au K Au, Pmm2, ×24, 12.68, +73.9
Rb Rb K Au K Au Rb Rb K Au K Au, Pmmm, ×12, 12.68, +74.2
K K Au Au Au Rb Rb K Au K Rb Rb, P4mm, ×24, 12.68, +74.1
Rb Rb Rb Au Rb K K K Au Au Au K, Pmm2, ×48, 12.68, +74.4
Au K Rb K Au Au Rb Rb K Rb K Au, Pmm2, ×48, 12.68, +74.4
Au Au Rb K Au K Au Rb Rb K Rb K, Pmm2, ×48, 12.68, +74.5
Rb K Rb K K Au Rb Rb K Au Au Au, P4mm, ×24, 12.68, +74.3
Au K Rb Rb K K Au Au K Rb Rb Au, Pmm2, ×48, 12.66, +74.0
Au Au Au K Rb Rb K Au K Rb K Rb, Pmm2, ×48, 12.68, +74.2
K Rb Au Rb K Rb K Au Au Au K Rb, Pmm2, ×48, 12.66, +74.0
Au K Rb Au K Au K Rb Rb Rb K Au, Pmm2, ×48, 12.68, +74.4
Au K Au Au K Au Rb Rb K Rb K Rb, Pmm2, ×48, 12.67, +74.2
Rb Rb Au Au Rb K Rb K Au Au K K, Pmm2, ×48, 12.68, +73.6
K K Au Rb K Rb Rb Au Au Au K Rb, Pmm2, ×48, 12.67, +73.9
Rb K K Rb Rb Rb K Au Au Au K Au, Pmm2, ×48, 12.68, +74.4
K K Au Au K Au Rb Rb K Au Rb Rb, Pmm2, ×48, 12.68, +73.9
K K Rb Au K Au K Rb Rb Au Rb Au, Pmm2, ×48, 12.68, +74.1
Rb Au K Rb Au Rb Rb K K K Au Au, Pmm2, ×48, 12.68, +74.4
Rb Rb K K Au Au Rb K Rb K Au Au, P4mm, ×24, 12.68, +73.8
K Rb Rb K Rb K Au Au K Au Rb Au, Pmm2, ×48, 12.68, +74.2
K K Rb Rb K Rb Au Au K Au Au Rb, Pmm2, ×48, 12.67, +74.5
Rb Rb K Au K Au K Rb K Au Rb Au, Pmm2, ×48, 12.67, +74.2
K Rb Au Rb Au K K Rb Au Rb Au K, Pmm2, ×24, 12.67, +74.4
Rb Rb Au Rb Au Rb K K Au K Au K, Pmmm, ×24, 12.67, +74.0
Rb Rb K Rb K Rb Au Au K Au K Au, Pmmm, ×24, 12.67, +74.3
K Rb Au Au Rb K Rb K Au Au K Rb, P4/mmm, ×6, 12.68, +74.0
Au K K K K Rb Au Au Rb Rb Rb Au, Pmm2, ×48, 12.68, +74.5
K Rb Rb Rb K Au Au Rb K Au K Au, Pmm2, ×48, 12.68, +74.3
Au K K Rb K Rb Au Au Rb Rb K Au, Pmm2, ×48, 12.68, +74.2
Au K Rb Rb K Rb Au Au Rb Au K K, Pmm2, ×48, 12.68, +74.2
Rb K Au Rb Au Rb Rb K Au K Au K, Pmmm, ×24, 12.67, +73.9
Rb K Au Au Rb K Rb K Au Au Rb K, Pmma, ×12, 12.68, +73.6
K K Au K K Au Rb Rb Rb Rb Au Au, Pmm2, ×48, 12.68, +74.4
Au Au Rb K Rb K Au Au Rb K Rb K, Pmmm, ×12, 12.68, +73.3
K Rb Au K K Rb Rb Au Au Au K Rb, Pmm2, ×48, 12.68, +74.4
Rb Rb Au Au Rb K K K Au Au Rb K, P-4m2, ×24, 12.67, +73.4
Rb Rb K K Rb Rb K Au Au Au K Au, Pmma, ×24, 12.68, +74.3
Au K Rb K Rb K Au Au K Rb Rb Au, Pmm2, ×48, 12.67, +74.4
Rb K K Rb Au Au Rb K Au Rb Au K, Pmm2, ×48, 12.68, +74.3
K K Au Au Au Rb K K Au Rb Rb Rb, P4mm, ×24, 12.68, +74.3
Au K Rb K Rb Au K K Rb Au Rb Au, Pmm2, ×48, 12.68, +74.3
K K Au Rb Au Rb K K Au Rb Au Rb, Pmmm, ×12, 12.68, +74.1
K K Au Au Au K Rb K Au Rb Rb Rb, Pmm2, ×48, 12.68, +73.9
K Rb K Rb Rb Rb Au Au K Au K Au, Pmm2, ×48, 12.68, +74.4
Au Rb Rb K Rb Au K K K Au Rb Au, Pmm2, ×48, 12.68, +74.4
Au K Rb Rb K K Au Au Rb Rb K Au, P4mm, ×24, 12.68, +74.1
Rb K Rb Rb Rb K Au Au K Au K Au, Pmm2, ×48, 12.68, +74.4
K K Rb Rb K Au K Au Rb Rb Au Au, Pmm2, ×48, 12.68, +74.4
Rb Rb K K K Au Rb Rb Au Au K Au, P-4m2, ×24, 12.65, +74.2
Rb Rb K Rb K Au K Au K Rb Au Au, Pmm2, ×48, 12.68, +74.5
Au Au Rb Rb K Rb K Au K Rb K Au, Pmm2, ×48, 12.65, +74.2
K Rb Rb K Rb Rb K Au Au Au K Au, Pmm2, ×48, 12.68, +74.3
Au K Rb K K K Au Au Rb Rb Rb Au, Pmm2, ×48, 12.66, +73.9
Rb Rb Rb Rb Au K K K Au Au Au K, Pmm2, ×48, 12.68, +74.4
Au Rb K Rb K Rb Au Au K Rb K Au, Pmm2, ×48, 12.66, +74.2
Au K Rb K Rb Rb Au Au K Au Rb K, P4mm, ×24, 12.68, +74.1
Au Rb Rb K K K Au Rb K Au Rb Au, Pmm2, ×48, 12.68, +74.4
Au K K K Rb Rb Au Au K Rb Rb Au, P4mm, ×24, 12.68, +74.3
Au Rb Rb K Rb K Au Au K Au K Rb, P4mm, ×24, 12.68, +74.3
K K Rb Rb Au Au K K Rb Rb Au Au, P4mm, ×6, 12.68, +73.5
Au Rb Rb Rb K K Au Rb K Au K Au, Pmm2, ×48, 12.67, +74.4
Au K K Rb Rb Rb Au Au K Rb K Au, Pmm2, ×48, 12.68, +74.0
K Rb Rb K K K Au Au Rb Au Rb Au, Pmm2, ×48, 12.67, +74.4
K K Rb Au Rb Au K Rb K Au Rb Au, Pmm2, ×48, 12.68, +74.3
Rb K K Au K Au K Rb Rb Au Rb Au, Pmmm, ×24, 12.67, +74.3
K Rb Au Au Rb K Rb K Au Au Rb K, Pmm2, ×48, 12.68, +73.7
K Rb Rb Au K Au K Rb K Au Rb Au, Pmma, ×24, 12.68, +74.3
Rb K K Rb K Rb Au Au K Au Au Rb, Pmm2, ×48, 12.67, +74.3

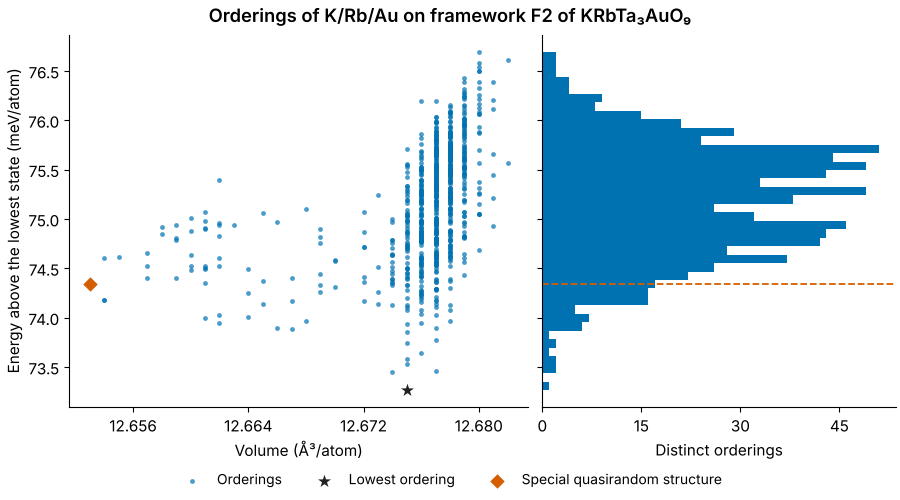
The 805 distinct orderings of K/Rb/Au in the 60-atom cell of framework F2 lie from +73.3 to +76.7 meV/atom once relaxed. The special quasirandom structure lies at +74.3. The mean over all arrangements is +75.2.
